# Infrared spectrum and reflectivity: Ag4B2OF8, polymorph S38

The nominal charges in Ag4B2OF8 are Ag +1, B +3, O -2 and F -1.

## The lines

A vibration absorbs infrared light if it moves charge. Its dipole p is the sum over the atoms of the Born charge times the mass-weighted eigenvector over the root of the mass. The modes are from r²SCAN+rVV10 and the Born charges from r²SCAN, both in our DFT code. A line's strength, averaged over directions, is 974.88 |p|² in km/mol of cells, with p in e/√amu. For the strongest, at 1041 cm⁻¹ (Au), that is 974.88 × 2.26668 = 2209.7 km/mol, or 1104.9 for each of the cell's 2 formula units.

| cm⁻¹ | µm | Symmetry | Strength (km/mol per formula unit) | Share of all (%) | Share along x, y, z (%) | Kinetic energy and motion |
| --- | --- | --- | --- | --- | --- | --- |
| 18.2 | 549.2 | Au | 14.4 | 0.2 | 48 50 2 | Ag 90% |
| 28.1 | 355.3 | Au | 1.50 | 0.0 | 45 51 5 | Ag 84% |
| 41.3 | 242.0 | Au | 0.222 | 0.0 | 1 41 58 | Ag 91% |
| 48.5 | 206.2 | Au | 15.1 | 0.3 | 16 55 29 | Ag 83%, F 15% |
| 51.9 | 192.7 | Au | 6.24 | 0.1 | 3 0 96 | Ag 86% |
| 52.6 | 190.3 | Au | 13.1 | 0.2 | 74 19 7 | Ag 79%, F 20% |
| 55.9 | 178.9 | Au | 13.0 | 0.2 | 9 73 18 | Ag 65%, F 23% |
| 63.1 | 158.5 | Au | 4.25 | 0.1 | 23 75 2 | Ag 73%, F 25% |
| 66.3 | 150.7 | Au | 2.08 | 0.0 | 61 1 39 | Ag 61%, F 37% |
| 71.3 | 140.2 | Au | 5.14 | 0.1 | 1 64 35 | Ag 85% |
| 79.0 | 126.5 | Au | 10.2 | 0.2 | 12 74 15 | F 55%, Ag 32% |
| 83.1 | 120.3 | Au | 8.66 | 0.1 | 48 2 50 | Ag 58%, F 37% |
| 95.7 | 104.5 | Au | 12.1 | 0.2 | 1 85 14 | F 71%, Ag 24%; turns B₂OF₆ groups |
| 110.5 | 90.5 | Au | 78.8 | 1.4 | 93 2 5 | F 37%, Ag 37%, O 19% |
| 117.8 | 84.9 | Au | 25.5 | 0.4 | 27 16 58 | Ag 52%, F 46% |
| 125.3 | 79.8 | Au | 15.0 | 0.3 | 7 1 92 | F 64%, Ag 32%; stretches Ag–F |
| 134.0 | 74.7 | Au | 58.0 | 1.0 | 0 94 6 | F 65%, Ag 30%; stretches Ag–F |
| 138.5 | 72.2 | Au | 33.4 | 0.6 | 3 95 2 | Ag 66%, F 31% |
| 143.1 | 69.9 | Au | 20.4 | 0.4 | 34 58 7 | F 72%, Ag 25%; stretches Ag–F |
| 155.7 | 64.2 | Au | 22.4 | 0.4 | 12 16 72 | F 71%, Ag 26%; stretches Ag–F |
| 172.7 | 57.9 | Au | 97.7 | 1.7 | 52 46 1 | F 71%, Ag 28%; stretches Ag–F |
| 182.9 | 54.7 | Au | 26.0 | 0.4 | 7 0 93 | F 70%, Ag 17% |
| 206.1 | 48.5 | Au | 7.18 | 0.1 | 36 27 37 | F 83%; stretches Ag–F |
| 242.7 | 41.2 | Au | 90.4 | 1.6 | 11 1 88 | F 89%; stretches Ag–F |
| 267.4 | 37.4 | Au | 91.9 | 1.6 | 38 7 55 | F 84%; stretches Ag–F |
| 304.4 | 32.9 | Au | 5.76 | 0.1 | 24 69 7 | F 96%; bends B₂OF₆ groups |
| 310.2 | 32.2 | Au | 4.73 | 0.1 | 60 38 2 | F 96%; bends B₂OF₆ groups |
| 320.5 | 31.2 | Au | 115 | 2.0 | 49 34 17 | F 88%; stretches Ag–F |
| 330.1 | 30.3 | Au | 50.4 | 0.9 | 47 51 2 | F 93%; bends B₂OF₆ groups |
| 354.3 | 28.2 | Au | 100 | 1.7 | 22 14 65 | F 87%; stretches Ag–F |
| 388.8 | 25.7 | Au | 4.12 | 0.1 | 92 0 7 | F 80%, O 19%; bends B₂OF₆ groups |
| 444.7 | 22.5 | Au | 7.33 | 0.1 | 10 4 86 | F 84%; bends B₂OF₆ groups |
| 469.9 | 21.3 | Au | 12.7 | 0.2 | 34 63 3 | F 89%; bends B₂OF₆ groups |
| 493.8 | 20.3 | Au | 1.72 | 0.0 | 1 17 82 | F 90%; bends B₂OF₆ groups |
| 551.1 | 18.1 | Au | 21.2 | 0.4 | 60 38 2 | F 61%, O 34%; bends B₂OF₆ groups |
| 564.2 | 17.7 | Au | 65.3 | 1.1 | 21 77 1 | F 67%, B 17%, O 16%; bends B₂OF₆ groups |
| 616.3 | 16.2 | Au | 4.40 | 0.1 | 7 24 69 | F 68%, O 25%; bends B₂OF₆ groups |
| 738.3 | 13.5 | Au | 3.90 | 0.1 | 7 1 92 | F 63%, O 35%; stretches B–O symmetrically |
| 798.4 | 12.5 | Au | 267 | 4.6 | 25 75 0 | F 59%, B 25%, O 16%; stretches B–F symmetrically |
| 938.5 | 10.7 | Au | 339 | 5.8 | 84 0 16 | B 79%, F 20%; stretches B–F out of phase |
| 945.1 | 10.6 | Au | 788 | 13.6 | 74 25 1 | B 81%, F 18%; stretches B–F out of phase |
| 986.3 | 10.1 | Au | 660 | 11.4 | 33 50 18 | B 80%, F 18%; stretches B–F out of phase |
| 1041.3 | 9.6 | Au | 1105 | 19.1 | 6 0 93 | B 80%, F 15%; stretches B–F out of phase |
| 1122.7 | 8.9 | Au | 779 | 13.5 | 23 61 16 | B 68%, O 27%; stretches B–O |
| 1148.1 | 8.7 | Au | 783 | 13.5 | 17 55 28 | B 65%, O 31%; stretches B–O |

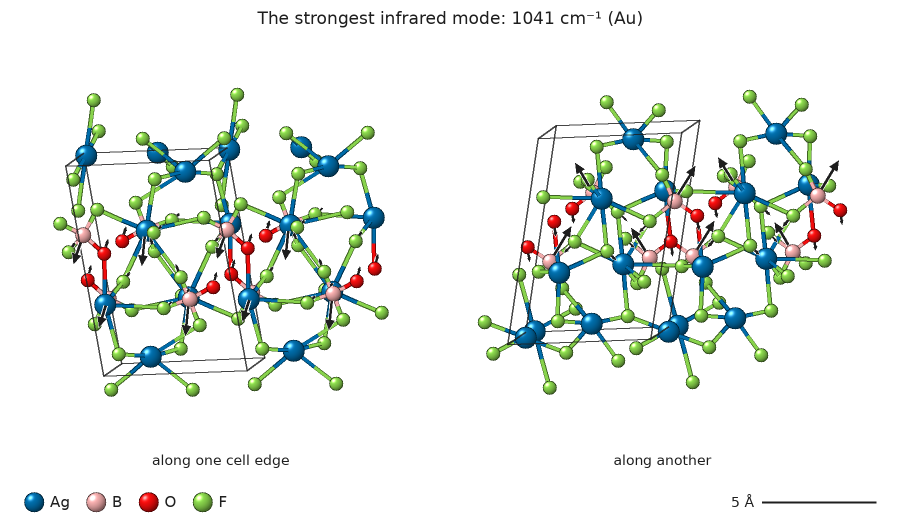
The strongest infrared mode of polymorph S38 of Ag4B2OF8, at 1041 cm⁻¹ (Au). Its kinetic energy and motion: B 80%, F 15%; stretches B–F out of phase. The arrows give the atoms' displacements, much enlarged and seen along two edges of the cell. Those under 15% of the largest are left out.

## The spectrum

A line's oscillator tensor is S(αβ) = 4π(e²/4πε₀) p(α) p(β)/V, with e²/4πε₀ = 14.400 eV Å and V = 366.67 Å³, times 521.47² to put it in cm⁻². With ε∞, from the permittivity's run, in the last row:

| cm⁻¹ | S xx | yy | zz | yz | xz | xy |
| --- | --- | --- | --- | --- | --- | --- |
| 18.2 | 1884 | 1982 | 85 | -412 | -401 | 1932 |
| 28.1 | 185 | 209 | 20 | -65 | -61 | 197 |
| 41.3 | 1 | 25 | 35 | 30 | -6 | -5 |
| 48.5 | 662 | 2277 | 1211 | -1660 | -895 | 1228 |
| 51.9 | 57 | 6 | 1656 | 101 | 307 | 19 |
| 52.6 | 2682 | 675 | 251 | 411 | 820 | 1346 |
| 55.9 | 328 | 2598 | 645 | -1294 | -460 | 923 |
| 63.1 | 264 | 879 | 29 | 159 | 87 | 481 |
| 66.3 | 348 | 3 | 222 | -27 | 278 | -34 |
| 71.3 | 13 | 911 | 490 | 668 | -81 | -110 |
| 79.0 | 323 | 2064 | 408 | -918 | -363 | 816 |
| 83.1 | 1144 | 41 | 1198 | 223 | 1171 | 218 |
| 95.7 | 34 | 2817 | 479 | 1162 | 128 | 310 |
| 110.5 | 20112 | 412 | 1183 | 698 | -4877 | -2879 |
| 117.8 | 1873 | 1090 | 4065 | -2105 | 2759 | -1429 |
| 125.3 | 288 | 47 | 3786 | -420 | 1044 | -116 |
| 134.0 | 71 | 14948 | 945 | 3759 | -258 | -1028 |
| 138.5 | 254 | 8763 | 186 | 1278 | 218 | 1492 |
| 143.1 | 1923 | 3265 | 415 | -1164 | 893 | -2506 |
| 155.7 | 752 | 963 | 4441 | 2068 | 1828 | 851 |
| 172.7 | 14104 | 12463 | 319 | -1995 | -2122 | 13258 |
| 182.9 | 490 | 1 | 6665 | 84 | 1807 | 23 |
| 206.1 | 709 | 532 | 736 | 626 | 723 | 614 |
| 242.7 | 2613 | 316 | 21953 | -2635 | 7575 | -909 |
| 267.4 | 9518 | 1761 | 14033 | 4971 | -11557 | -4094 |
| 304.4 | 385 | 1090 | 110 | 346 | -205 | -648 |
| 310.2 | 776 | 494 | 31 | 123 | -155 | -619 |
| 320.5 | 15629 | 10828 | 5334 | -7600 | 9131 | -13009 |
| 330.1 | 6511 | 7062 | 315 | -1491 | 1432 | -6781 |
| 354.3 | 6028 | 3720 | 17794 | 8136 | -10357 | -4735 |
| 388.8 | 1048 | 2 | 83 | -14 | 296 | -48 |
| 444.7 | 196 | 82 | 1739 | -377 | -584 | 127 |
| 469.9 | 1192 | 2200 | 92 | 450 | 331 | 1619 |
| 493.8 | 6 | 81 | 385 | 177 | 47 | 21 |
| 551.1 | 3501 | 2215 | 123 | -522 | 656 | -2784 |
| 564.2 | 3868 | 13912 | 212 | -1715 | -905 | 7335 |
| 616.3 | 83 | 292 | 835 | -494 | -263 | 156 |
| 738.3 | 72 | 13 | 989 | -111 | -268 | 30 |
| 798.4 | 18307 | 54973 | 166 | -3019 | -1742 | 31724 |
| 938.5 | 78646 | 24 | 14549 | 591 | -33826 | -1373 |
| 945.1 | 160106 | 54737 | 2077 | -10664 | 18238 | -93615 |
| 986.3 | 59416 | 90302 | 32037 | 53787 | -43629 | -73249 |
| 1041.3 | 19546 | 1321 | 283315 | -19349 | 74415 | -5082 |
| 1122.7 | 48893 | 131761 | 33816 | 66750 | 40662 | 80263 |
| 1148.1 | 35968 | 118430 | 61198 | -85134 | -46917 | 65266 |
| ε∞ | 2.891 | 2.931 | 2.754 | 0.010 | 0.011 | 0.008 |

Each line is a damped oscillator, which adds S/(ω₀² − ω² − iγω) to ε∞. A harmonic calculation gives no γ, so for drawing and tabulating the curves it is set to 3 cm⁻¹ plus 2% of ω₀, which is a setting and not a result. The peaks' heights rest on that, and their areas don't. With the complex index N = √ε, the reflectivity at normal incidence is |(N − 1)/(N + 1)|² and the absorption coefficient is 4πω Im N, with ω in cm⁻¹. Where a line is strong enough for its longitudinal frequency to lie well above it compared with the damping, the real part of the permittivity along its polarisation is negative over much of the range between the two, so light of that polarisation is strongly reflected there (a reststrahlen band), with a peak reflectivity that depends on the assumed damping. The permittivity has off-diagonal entries, which mix the polarisations, so these curves from its diagonal are approximate.

| cm⁻¹ | ε xx (real, imaginary) | ε yy (real, imaginary) | ε zz (real, imaginary) | Reflectivity along x, y, z (%) | Mean absorption (cm⁻¹) |
| --- | --- | --- | --- | --- | --- |
| 15 | 22.96, 6.92 | 24.63, 7.31 | 7.80, 0.37 | 44.1 45.4 22.4 | 94.8 |
| 30 | 4.87, 1.61 | 5.80, 1.85 | 7.61, 0.31 | 15.6 18.5 21.9 | 100 |
| 45 | 11.39, 1.99 | 14.73, 3.83 | 11.79, 2.48 | 29.9 35.4 30.8 | 216 |
| 60 | 3.77, 1.89 | 2.15, 4.19 | 2.57, 1.54 | 13.2 21.3 9.0 | 519 |
| 75 | 7.10, 0.93 | 5.80, 2.70 | 5.03, 1.19 | 20.9 19.9 15.5 | 309 |
| 90 | 7.87, 1.04 | 6.54, 1.50 | 4.57, 0.76 | 22.8 19.9 13.5 | 246 |
| 105 | 18.61, 6.76 | 5.69, 1.02 | 6.74, 0.95 | 40.7 17.2 20.0 | 513 |
| 120 | -5.11, 4.40 | 8.46, 2.35 | 3.33, 5.27 | 62.2 25.0 24.7 | 2031 |
| 135 | 1.88, 1.10 | 4.05, 22.32 | 2.32, 2.00 | 5.5 52.8 10.6 | 2290 |
| 150 | 2.81, 1.01 | -2.11, 2.34 | 5.04, 1.40 | 7.8 48.4 15.8 | 1399 |
| 165 | 6.45, 2.16 | 3.74, 2.18 | 3.10, 0.81 | 20.5 14.0 8.4 | 822 |
| 180 | -1.81, 2.40 | -2.83, 2.02 | 5.97, 3.34 | 44.3 59.5 21.5 | 3006 |
| 195 | 1.32, 0.42 | 0.53, 0.38 | 2.71, 0.60 | 1.3 3.6 6.5 | 497 |
| 210 | 2.10, 0.41 | 1.35, 0.33 | 3.82, 0.55 | 3.8 1.0 10.7 | 374 |
| 225 | 3.04, 0.22 | 2.11, 0.13 | 5.63, 0.69 | 7.4 3.4 16.8 | 239 |
| 240 | 4.03, 1.11 | 2.64, 0.22 | 9.19, 8.01 | 12.2 5.7 33.7 | 1574 |
| 255 | 3.99, 0.64 | 2.99, 0.18 | 1.66, 1.76 | 11.4 7.2 9.0 | 885 |
| 270 | 1.32, 3.19 | 2.76, 0.66 | -1.17, 4.80 | 18.1 6.8 36.7 | 3368 |
| 285 | 2.78, 0.40 | 3.35, 0.19 | 1.04, 0.51 | 6.5 8.6 1.4 | 496 |
| 300 | 4.03, 0.54 | 4.15, 0.52 | 2.27, 0.33 | 11.5 11.9 4.3 | 465 |
| 315 | 5.71, 2.65 | 5.12, 1.94 | 3.36, 0.95 | 19.6 16.9 9.6 | 1610 |
| 330 | 0.92, 3.19 | 1.60, 3.01 | 2.41, 0.71 | 19.5 16.4 5.6 | 3146 |
| 345 | 1.93, 0.80 | 2.04, 0.60 | 4.05, 1.26 | 4.3 4.0 12.6 | 1159 |
| 360 | 1.14, 0.89 | 1.72, 0.58 | -0.23, 2.22 | 3.6 2.9 23.6 | 2595 |
| 375 | 1.98, 0.21 | 2.30, 0.13 | 1.27, 0.32 | 3.0 4.3 0.9 | 410 |
| 390 | 2.22, 0.33 | 2.59, 0.07 | 1.85, 0.15 | 4.1 5.5 2.4 | 308 |
| 405 | 2.43, 0.09 | 2.77, 0.05 | 2.15, 0.08 | 4.8 6.2 3.6 | 123 |
| 420 | 2.63, 0.06 | 2.91, 0.05 | 2.37, 0.07 | 5.6 6.8 4.5 | 94.7 |
| 435 | 2.78, 0.06 | 3.04, 0.05 | 2.58, 0.13 | 6.3 7.4 5.4 | 131 |
| 450 | 2.88, 0.07 | 3.16, 0.07 | 2.38, 0.22 | 6.7 7.9 4.6 | 212 |
| 465 | 3.02, 0.16 | 3.33, 0.27 | 2.55, 0.07 | 7.3 8.6 5.3 | 272 |
| 480 | 2.92, 0.09 | 3.06, 0.14 | 2.65, 0.05 | 6.9 7.5 5.7 | 163 |
| 495 | 3.05, 0.05 | 3.23, 0.08 | 2.70, 0.09 | 7.4 8.1 5.9 | 126 |
| 510 | 3.15, 0.05 | 3.36, 0.07 | 2.75, 0.03 | 7.8 8.7 6.1 | 87.9 |
| 525 | 3.27, 0.07 | 3.53, 0.10 | 2.82, 0.02 | 8.3 9.3 6.4 | 116 |
| 540 | 3.47, 0.19 | 3.81, 0.24 | 2.88, 0.03 | 9.1 10.4 6.7 | 275 |
| 555 | 3.22, 0.55 | 3.97, 0.89 | 2.92, 0.04 | 8.4 11.7 6.8 | 901 |
| 570 | 2.84, 0.36 | 2.36, 1.09 | 2.94, 0.04 | 6.7 6.7 6.9 | 1107 |
| 585 | 3.04, 0.09 | 2.76, 0.22 | 2.99, 0.03 | 7.3 6.2 7.1 | 243 |
| 600 | 3.16, 0.05 | 3.02, 0.10 | 3.04, 0.04 | 7.9 7.3 7.4 | 135 |
| 615 | 3.25, 0.05 | 3.16, 0.09 | 3.06, 0.10 | 8.2 7.9 7.4 | 178 |
| 630 | 3.31, 0.04 | 3.25, 0.06 | 3.04, 0.04 | 8.5 8.2 7.4 | 99.1 |
| 645 | 3.38, 0.04 | 3.34, 0.05 | 3.09, 0.03 | 8.7 8.6 7.6 | 80.7 |
| 660 | 3.44, 0.04 | 3.42, 0.05 | 3.14, 0.02 | 9.0 8.9 7.7 | 79.7 |
| 675 | 3.50, 0.04 | 3.50, 0.05 | 3.18, 0.02 | 9.2 9.2 7.9 | 84.8 |
| 690 | 3.57, 0.04 | 3.59, 0.05 | 3.22, 0.03 | 9.5 9.5 8.1 | 94.6 |
| 705 | 3.64, 0.05 | 3.68, 0.06 | 3.26, 0.03 | 9.8 9.9 8.2 | 111 |
| 720 | 3.73, 0.06 | 3.79, 0.08 | 3.31, 0.04 | 10.1 10.3 8.5 | 141 |
| 735 | 3.82, 0.08 | 3.94, 0.11 | 3.35, 0.09 | 10.4 10.9 8.6 | 224 |
| 750 | 3.94, 0.10 | 4.14, 0.17 | 3.33, 0.06 | 10.9 11.6 8.5 | 255 |
| 765 | 4.11, 0.15 | 4.46, 0.31 | 3.39, 0.04 | 11.5 12.8 8.8 | 386 |
| 780 | 4.37, 0.32 | 5.03, 0.80 | 3.45, 0.04 | 12.5 15.1 9.0 | 873 |
| 795 | 4.36, 1.15 | 4.75, 3.27 | 3.51, 0.05 | 13.4 19.2 9.2 | 3333 |
| 810 | 3.52, 0.58 | 1.90, 1.50 | 3.56, 0.05 | 9.6 7.6 9.4 | 2300 |
| 825 | 3.88, 0.26 | 2.60, 0.47 | 3.63, 0.06 | 10.7 5.9 9.7 | 776 |
| 840 | 4.18, 0.21 | 3.05, 0.25 | 3.72, 0.07 | 11.8 7.5 10.0 | 497 |
| 855 | 4.49, 0.24 | 3.35, 0.19 | 3.81, 0.08 | 12.9 8.7 10.4 | 459 |
| 870 | 4.86, 0.31 | 3.61, 0.18 | 3.93, 0.10 | 14.2 9.7 10.8 | 519 |
| 885 | 5.36, 0.46 | 3.86, 0.20 | 4.07, 0.12 | 15.8 10.6 11.4 | 677 |
| 900 | 6.11, 0.79 | 4.17, 0.28 | 4.25, 0.17 | 18.2 11.8 12.1 | 1014 |
| 915 | 7.39, 1.68 | 4.60, 0.47 | 4.51, 0.29 | 22.1 13.4 13.0 | 1853 |
| 930 | 9.12, 5.23 | 5.24, 1.13 | 4.81, 0.68 | 29.5 16.0 14.3 | 4808 |
| 945 | 2.07, 10.78 | 4.30, 2.99 | 4.40, 0.91 | 40.2 17.6 13.1 | 11915 |
| 960 | -1.12, 3.93 | 3.56, 1.62 | 4.80, 0.66 | 35.3 11.9 14.2 | 8783 |
| 975 | 0.98, 2.62 | 4.59, 2.42 | 5.48, 1.17 | 16.0 16.7 16.7 | 7149 |
| 990 | -0.09, 3.05 | 1.70, 3.85 | 4.95, 1.93 | 24.9 20.5 16.4 | 11610 |
| 1005 | 0.21, 1.17 | 1.38, 1.26 | 5.68, 1.55 | 13.4 5.9 17.8 | 6384 |
| 1020 | 1.10, 0.73 | 2.16, 0.59 | 7.43, 2.93 | 2.6 4.4 23.6 | 4520 |
| 1035 | 1.61, 0.97 | 2.71, 0.44 | 7.45, 9.08 | 4.3 6.3 34.6 | 8518 |
| 1050 | 1.30, 0.79 | 3.11, 0.40 | -2.54, 7.55 | 3.0 7.8 46.3 | 12038 |
| 1065 | 1.68, 0.41 | 3.56, 0.43 | -1.53, 2.44 | 2.2 9.6 40.5 | 7834 |
| 1080 | 2.10, 0.36 | 4.10, 0.60 | 0.02, 1.18 | 3.7 11.8 16.9 | 4679 |
| 1095 | 2.53, 0.49 | 4.88, 1.09 | 1.07, 0.88 | 5.6 14.9 3.7 | 3654 |
| 1110 | 2.97, 1.08 | 5.80, 2.78 | 1.88, 1.16 | 8.6 20.1 5.7 | 5931 |
| 1125 | 2.07, 2.02 | 3.23, 5.46 | 1.68, 1.88 | 10.5 25.3 9.7 | 11961 |
| 1140 | 1.67, 1.53 | 1.98, 4.52 | 1.62, 2.07 | 7.6 23.0 10.9 | 11817 |
| 1155 | 0.94, 1.22 | -0.79, 3.73 | 0.19, 1.89 | 6.6 32.4 17.3 | 14450 |
| 1170 | 1.13, 0.47 | -0.42, 1.36 | 0.40, 0.72 | 1.2 26.2 7.6 | 8014 |
| 1185 | 1.43, 0.24 | 0.36, 0.64 | 0.84, 0.36 | 1.0 7.9 1.1 | 3586 |
| 1200 | 1.64, 0.15 | 0.87, 0.37 | 1.14, 0.22 | 1.6 1.1 0.4 | 1799 |
| 1215 | 1.78, 0.11 | 1.20, 0.25 | 1.35, 0.15 | 2.1 0.5 0.7 | 1108 |
| 1230 | 1.89, 0.08 | 1.43, 0.18 | 1.51, 0.12 | 2.5 0.9 1.1 | 770 |
| 1245 | 1.98, 0.06 | 1.61, 0.13 | 1.63, 0.09 | 2.9 1.5 1.5 | 576 |
| 1260 | 2.05, 0.05 | 1.75, 0.10 | 1.73, 0.07 | 3.2 1.9 1.9 | 452 |
| 1275 | 2.11, 0.04 | 1.86, 0.08 | 1.81, 0.06 | 3.4 2.4 2.2 | 367 |
| 1290 | 2.16, 0.04 | 1.95, 0.07 | 1.88, 0.05 | 3.6 2.7 2.5 | 306 |
| 1305 | 2.20, 0.03 | 2.02, 0.06 | 1.94, 0.05 | 3.8 3.0 2.7 | 261 |
| 1320 | 2.24, 0.03 | 2.09, 0.05 | 1.99, 0.04 | 4.0 3.3 2.9 | 225 |
| 1335 | 2.28, 0.03 | 2.14, 0.04 | 2.04, 0.03 | 4.1 3.5 3.1 | 198 |
| 1350 | 2.31, 0.02 | 2.19, 0.04 | 2.08, 0.03 | 4.3 3.8 3.3 | 175 |
| 1365 | 2.34, 0.02 | 2.24, 0.03 | 2.12, 0.03 | 4.4 3.9 3.4 | 156 |
| 1380 | 2.36, 0.02 | 2.27, 0.03 | 2.15, 0.03 | 4.5 4.1 3.6 | 141 |

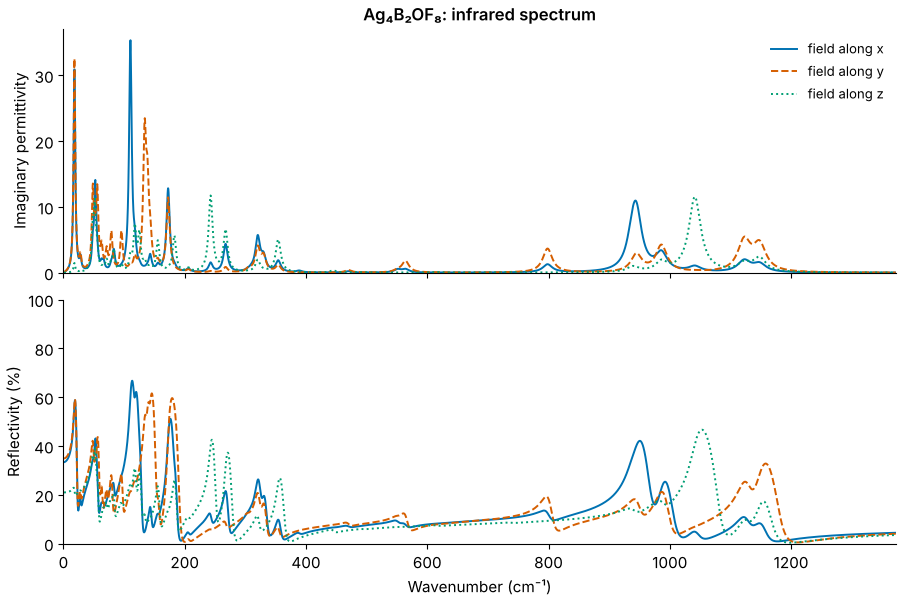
The imaginary permittivity (top) and the reflectivity at normal incidence (bottom) of polymorph S38 of Ag4B2OF8, for light polarised along each Cartesian axis. Each line has an assumed width of 3 cm⁻¹ plus 2% of its frequency.

Without damping, the widest bands of negative permittivity are 945–969 cm⁻¹ along x; 1148–1182 cm⁻¹ along y; 1042–1082 cm⁻¹ along z.

## Error bars

The whole strength is 5790 ± 1 km/mol per formula unit. Worked out again, it changes by 0.6 with the Born charges raised by the program's estimate of their error. With the field's response in HSE06 instead it is 5693 km/mol per formula unit, which the error bar leaves out.

The error bars are numerical, and rounded up. They leave out the functional's own error, which is usually the larger, and all effects of temperature.

## Limits

Widths are assumed. Overtones, combinations, free carriers and the shifts that a powder's grains cause are left out.
